# Electron–phonon coupling and superconductivity: Fr5Hg, polymorph S147

Fr5Hg is treated as an alloy, with no charges.

## Electron–phonon coupling and superconductivity of Fr5Hg in polymorph S147

Structure: S147 (P1), 24 atoms

Phonons scatter a metal's electrons between states at the Fermi level, and the strength λ of that scattering sets their extra mass and whether they pair. It is λ = N Σ ⟨|∂H/∂q|²⟩/ω², summed over the modes of a supercell, where N is its density of states for one spin, q is a mode's mass-weighted amplitude, and the mean is over pairs of states at the Fermi level.

The modes are sorted by frequency into groups. A group's modes are displaced together, each by A/ω with a random sign, so that the mean square change ΔH of the Hamiltonian is A² times the group's sum, apart from cross terms that average out over patterns of signs. A is set so that no atom moves by more than 0.04 Å. VASP calculates each arrangement forward and reversed. Its Hamiltonian is rebuilt among the states at rest within 2 eV of the Fermi level, from its levels and the overlaps of the smooth orbitals, and ΔH is half the difference of the two.

Gaussians stand for the Fermi surface, and their width is their standard deviation. S is the weighted sum of |ΔH|² over pairs of different states, and P their weight. Pairs that lie too close in wave vector for the supercell to tell apart have the rest of the weight, n² − P, where n is the mesh's own density of states. They take D, the variance of the states' own shifts. So the mean square is [S + (n² − P) D]/n², or S/P where P exceeds n².

The modes are those of the learned potential PET-MAD. The same runs correct their stiffness: r is DFT's restoring work on a group, −Σ F·u over the atoms' forces and displacements, over the potential's, which is A² for each mode. A group's coupling is then λ = N × mean square/(A² r), and its frequency is the potential's times √r.

### The density of states

The electron density of the primitive cell of 24 atoms was converged on a mesh of 5×3×1, in r²SCAN+rVV10:

```
ENCUT = 500
EDIFF = 2.4e-06
NBANDS = 152
ISMEAR = 0
SIGMA = 0.15
METAGGA = R2SCAN
LUSE_VDW = True
BPARAM = 11.95
CPARAM = 0.0093
ISYM = -1
```

```
       N       E                     dE             d eps       ncg     rms          rms(c)
DAV:   1    -0.143527352959E+04   -0.14353E+04   -0.71941E+00  3060   0.802E+00    0.121E+01
DAV:   2    -0.143507887283E+04    0.19466E+00   -0.30815E+00  4005   0.297E+00    0.325E+00
DAV:   3    -0.143509258509E+04   -0.13712E-01   -0.13816E-01  4170   0.845E-01    0.234E+00
DAV:   4    -0.143509462563E+04   -0.20405E-02   -0.47819E-02  3780   0.459E-01    0.972E-01
DAV:   5    -0.143509844516E+04   -0.38195E-02   -0.14402E-02  3765   0.243E-01    0.253E-01
DAV:   6    -0.143509984996E+04   -0.14048E-02   -0.38036E-03  3900   0.149E-01    0.103E-01
DAV:   7    -0.143510014191E+04   -0.29194E-03   -0.54371E-04  4050   0.564E-02    0.555E-02
DAV:   8    -0.143510036671E+04   -0.22481E-03   -0.30455E-04  2970   0.431E-02    0.367E-02
DAV:   9    -0.143510039355E+04   -0.26841E-04   -0.40641E-05  3180   0.149E-02    0.172E-02
DAV:  10    -0.143510041423E+04   -0.20679E-04   -0.12694E-05  2400   0.107E-02    0.124E-02
DAV:  11    -0.143510044133E+04   -0.27098E-04   -0.58448E-05  2700   0.191E-02    0.695E-03
DAV:  12    -0.143510044330E+04   -0.19678E-05   -0.53692E-06  2370   0.691E-03
   1 F= -.14351004E+04 E0= -.14349887E+04  d E =-.223518E+00
 E-fermi :   1.2368
```

With that density and the kinetic-energy density held, the levels were found again on a mesh of 10×5×1, where the electrons fill them to 1.2309 eV. That mesh gives:

| Gaussians' width (eV) | States per eV, spin and cell at the Fermi level |
| --- | --- |
| 0.05 | 10.8960 |
| 0.1 | 10.7080 |
| 0.15 | 10.9485 |
| 0.2 | 11.0629 |
| 0.3 | 10.9804 |

With Gaussians of 0.1 eV, from −1 to +1 eV about the Fermi level in steps of 0.05 eV, it is:

```
4.660 4.897 5.011 5.098 5.271 5.622 6.160 6.763 7.238 7.491 7.646 7.943 8.492 9.140 9.612 9.778 9.761 9.794 9.997 10.323 10.708 11.204 11.886 12.653 13.233 13.437 13.348 13.193 13.100 13.027 12.857 12.474 11.873 11.297 11.164 11.725 12.851 14.253 15.822 17.667 19.821
```

λ and the Sommerfeld coefficient take the density of states at 0.05 eV, 0.908 per eV and atom, the narrowest width that agrees within a tenth with the 0.952 of the carriers' calculation, which interpolates the bands and smears them as at 300 K. Their difference is taken as its error, which that choice keeps under a tenth.

### The main supercell, of 24 atoms

Its vectors are 5.27, 9.52 and 44.63 Å long. The potential's phonons, in THz, are:

```
0.36i 0.25i 0.22i 0.19i 0.14i 0.09i 0.08i 0.06i 0.04 0.07 0.08 0.12 0.14 0.16 0.19 0.20
0.20 0.24 0.26 0.27 0.29 0.33 0.33 0.35 0.37 0.40 0.42 0.45 0.46 0.48 0.49 0.51
0.54 0.56 0.61 0.65 0.66 0.67 0.69 0.70 0.75 0.76 0.78 0.79 0.81 0.86 0.88 0.89
0.92 0.94 0.95 0.98 1.01 1.02 1.04 1.07 1.09 1.10 1.16 1.21 1.23 1.26 1.26 1.35
1.38 1.45 1.53 1.59 1.61
```

| Group | Modes | From (THz) | To (THz) | Geometric mean (THz) | Share on Hg | Share on Fr |
| --- | --- | --- | --- | --- | --- | --- |
| 1 | 7 | 0.26 | 0.37 | 0.31 | 0.03 | 0.97 |
| 2 | 9 | 0.40 | 0.56 | 0.47 | 0.03 | 0.97 |
| 3 | 11 | 0.61 | 0.81 | 0.71 | 0.05 | 0.95 |
| 4 | 13 | 0.86 | 1.10 | 0.98 | 0.22 | 0.78 |
| 5 | 11 | 1.16 | 1.61 | 1.36 | 0.63 | 0.37 |

At rest, on a 5×3×1 mesh of 8 distinct wave vectors, VASP gave the lines below. Each batch of displaced runs had its own run at rest, so n and P can differ in their last digits from those shown.

```
       N       E                     dE             d eps       ncg     rms          rms(c)
DAV:   1    -0.143527352955E+04   -0.14353E+04   -0.71941E+00  3060   0.802E+00    0.121E+01
DAV:   2    -0.143507887280E+04    0.19466E+00   -0.30815E+00  4005   0.297E+00    0.325E+00
DAV:   3    -0.143509258507E+04   -0.13712E-01   -0.13816E-01  4170   0.845E-01    0.234E+00
DAV:   4    -0.143509462560E+04   -0.20405E-02   -0.47819E-02  3780   0.459E-01    0.972E-01
DAV:   5    -0.143509844513E+04   -0.38195E-02   -0.14402E-02  3765   0.243E-01    0.253E-01
DAV:   6    -0.143509984994E+04   -0.14048E-02   -0.38036E-03  3900   0.149E-01    0.103E-01
DAV:   7    -0.143510014188E+04   -0.29194E-03   -0.54371E-04  4050   0.564E-02    0.555E-02
DAV:   8    -0.143510036669E+04   -0.22481E-03   -0.30455E-04  2970   0.431E-02    0.367E-02
DAV:   9    -0.143510039353E+04   -0.26842E-04   -0.40641E-05  3180   0.149E-02    0.172E-02
DAV:  10    -0.143510041421E+04   -0.20679E-04   -0.12694E-05  2400   0.107E-02    0.124E-02
DAV:  11    -0.143510044131E+04   -0.27098E-04   -0.58448E-05  2700   0.191E-02    0.695E-03
DAV:  12    -0.143510044327E+04   -0.19670E-05   -0.53692E-06  2370   0.691E-03
   1 F= -.14351004E+04 E0= -.14349887E+04  d E =-.223518E+00
 E-fermi :   1.2368
```

The root mean square force is 0.013 eV/Å. The levels within 0.45 eV of the Fermi level, measured from it, are:

```
Γ: −0.218 −0.073 −0.022 0.045 0.098 0.110 0.134 0.158 0.181 0.320 0.377
(0, 0.333, 0): −0.410 −0.282 −0.274 −0.225 0.102 0.162 0.237
(0.2, −0.333, 0): −0.263 −0.248 −0.156 −0.028 0.060 0.130 0.376 0.431
(0.2, 0, 0): −0.376 −0.239 0.141 0.301 0.334 0.376 0.410 0.430 0.448
(0.2, 0.333, 0): −0.282 −0.221 −0.128 −0.047 0.046 0.140 0.413 0.416
(0.4, −0.333, 0): −0.439 −0.330 −0.311 −0.210 −0.042 0.038 0.078 0.098 0.152 0.200 0.228 0.270 0.292 0.340 0.440
(0.4, 0, 0): −0.374 −0.288 −0.044 0.078 0.328
(0.4, 0.333, 0): −0.434 −0.341 −0.319 −0.221 −0.067 0.010 0.046 0.083 0.179 0.197 0.243 0.316 0.324 0.402 0.415 0.440
```

With Gaussians of 0.15 eV this mesh has n = 10.0457 states per eV and spin, and its pairs of different states have the weight P = 104.3558 per eV².

As an example of the elements, these are the sizes in meV of pattern 1's ΔH among the levels nearest the Fermi level at Γ, which lie at −0.073, −0.022, 0.045, 0.098, 0.110 and 0.134 eV:

```
Group 1
   1.75    0.80    1.34    0.09    0.71    2.43
   0.80    0.85    0.24    2.87    0.04    0.40
   1.34    0.24    0.15    0.98    0.60    3.66
   0.09    2.87    0.98    1.11    3.27    0.42
   0.71    0.04    0.60    3.27    2.91    0.51
   2.43    0.40    3.66    0.42    0.51    0.39
Group 2
   0.05    0.35    0.38    0.04    0.06    0.12
   0.35    0.45    0.04    0.05    0.46    0.18
   0.38    0.04    0.55    0.06    0.77    0.25
   0.04    0.05    0.06    0.15    0.11    0.21
   0.06    0.46    0.77    0.11    0.05    0.39
   0.12    0.18    0.25    0.21    0.39    0.00
Group 3
   0.10    0.12    1.63    0.71    2.25    0.26
   0.12    1.55    2.24    0.19    0.24    1.05
   1.63    2.24    0.10    0.04    0.25    0.78
   0.71    0.19    0.04    0.65    0.26    0.09
   2.25    0.24    0.25    0.26    0.95    0.27
   0.26    1.05    0.78    0.09    0.27    1.20
Group 4
   0.10    0.07    0.37    0.28    0.47    1.77
   0.07    0.55    0.63    0.17    1.54    0.07
   0.37    0.63    0.95    0.07    0.23    0.60
   0.28    0.17    0.07    0.80    0.15    0.10
   0.47    1.54    0.23    0.15    2.10    0.20
   1.77    0.07    0.60    0.10    0.20    0.30
Group 5
   0.10    0.16    0.04    0.07    0.03    0.33
   0.16    0.00    0.28    0.02    0.21    0.33
   0.04    0.28    0.15    0.40    0.31    0.01
   0.07    0.02    0.40    0.10    0.02    0.21
   0.03    0.21    0.31    0.02    0.15    0.23
   0.33    0.33    0.01    0.21    0.23    0.15
```

Pattern 1. VASP's last line for each group, forward and then reversed:

```
   1 F= -.14351005E+04 E0= -.14349887E+04  d E =-.223553E+00
   1 F= -.14350987E+04 E0= -.14349869E+04  d E =-.223510E+00
   1 F= -.14350980E+04 E0= -.14349862E+04  d E =-.223543E+00
   1 F= -.14350994E+04 E0= -.14349877E+04  d E =-.223533E+00
   1 F= -.14350993E+04 E0= -.14349875E+04  d E =-.223650E+00
   1 F= -.14350967E+04 E0= -.14349850E+04  d E =-.223406E+00
   1 F= -.14350984E+04 E0= -.14349865E+04  d E =-.223619E+00
   1 F= -.14350950E+04 E0= -.14349832E+04  d E =-.223460E+00
   1 F= -.14350961E+04 E0= -.14349843E+04  d E =-.223624E+00
   1 F= -.14350964E+04 E0= -.14349847E+04  d E =-.223405E+00
```

| Group | A² (meV) | DFT's work (meV) | S (meV²/eV²) | D (meV²) | Mean square (meV²) | Its λ |
| --- | --- | --- | --- | --- | --- | --- |
| 1 | 0.1221 | 2.26 | 75.593 | 0.904 | 0.724 | 0.0253 |
| 2 | 0.2727 | 3.79 | 68.681 | 0.099 | 0.658 | 0.0163 |
| 3 | 0.4911 | 5.60 | 81.254 | 0.478 | 0.779 | 0.0160 |
| 4 | 0.6843 | 7.44 | 75.362 | 0.417 | 0.722 | 0.0135 |
| 5 | 0.5982 | 8.49 | 95.272 | 1.655 | 0.913 | 0.0129 |

Pattern 2. VASP's last line for each group, forward and then reversed:

```
   1 F= -.14350986E+04 E0= -.14349868E+04  d E =-.223581E+00
   1 F= -.14351005E+04 E0= -.14349887E+04  d E =-.223466E+00
   1 F= -.14350983E+04 E0= -.14349866E+04  d E =-.223533E+00
   1 F= -.14350995E+04 E0= -.14349877E+04  d E =-.223502E+00
   1 F= -.14350963E+04 E0= -.14349844E+04  d E =-.223858E+00
   1 F= -.14350983E+04 E0= -.14349867E+04  d E =-.223211E+00
   1 F= -.14350984E+04 E0= -.14349867E+04  d E =-.223499E+00
   1 F= -.14350939E+04 E0= -.14349821E+04  d E =-.223612E+00
   1 F= -.14350971E+04 E0= -.14349854E+04  d E =-.223369E+00
   1 F= -.14350932E+04 E0= -.14349813E+04  d E =-.223677E+00
```

| Group | A² (meV) | DFT's work (meV) | S (meV²/eV²) | D (meV²) | Mean square (meV²) | Its λ |
| --- | --- | --- | --- | --- | --- | --- |
| 1 | 0.1153 | 2.24 | 56.079 | 0.220 | 0.537 | 0.0198 |
| 2 | 0.2495 | 3.40 | 87.835 | 0.212 | 0.842 | 0.0228 |
| 3 | 0.5082 | 6.79 | 67.696 | 0.529 | 0.649 | 0.0129 |
| 4 | 0.7256 | 8.53 | 63.940 | 0.306 | 0.613 | 0.0108 |
| 5 | 0.7730 | 10.40 | 130.030 | 1.476 | 1.246 | 0.0137 |

Pattern 3. VASP's last line for each group, forward and then reversed:

```
   1 F= -.14351003E+04 E0= -.14349886E+04  d E =-.223470E+00
   1 F= -.14350993E+04 E0= -.14349876E+04  d E =-.223558E+00
   1 F= -.14350978E+04 E0= -.14349861E+04  d E =-.223551E+00
   1 F= -.14350986E+04 E0= -.14349868E+04  d E =-.223513E+00
   1 F= -.14350980E+04 E0= -.14349863E+04  d E =-.223474E+00
   1 F= -.14350994E+04 E0= -.14349876E+04  d E =-.223602E+00
   1 F= -.14350965E+04 E0= -.14349848E+04  d E =-.223253E+00
   1 F= -.14350934E+04 E0= -.14349814E+04  d E =-.223945E+00
   1 F= -.14350967E+04 E0= -.14349851E+04  d E =-.223225E+00
   1 F= -.14350939E+04 E0= -.14349820E+04  d E =-.223796E+00
```

| Group | A² (meV) | DFT's work (meV) | S (meV²/eV²) | D (meV²) | Mean square (meV²) | Its λ |
| --- | --- | --- | --- | --- | --- | --- |
| 1 | 0.0861 | 1.36 | 69.007 | 0.474 | 0.661 | 0.0327 |
| 2 | 0.2973 | 4.76 | 105.218 | 0.167 | 1.008 | 0.0229 |
| 3 | 0.3582 | 3.86 | 43.149 | 0.427 | 0.413 | 0.0117 |
| 4 | 1.0739 | 11.39 | 154.291 | 1.772 | 1.479 | 0.0176 |
| 5 | 0.6932 | 10.26 | 132.330 | 3.294 | 1.268 | 0.0155 |

Here N = 1 × 10.8960 = 10.8960 per eV, which is kept at every width. Averaged over the patterns:

| Group | r | Frequency times √r (THz) | λ at 0.05 eV | λ at 0.1 eV | λ at 0.15 eV | λ at 0.2 eV | λ at 0.3 eV |
| --- | --- | --- | --- | --- | --- | --- | --- |
| 1 | 2.559 | 0.50 | 0.0229 | 0.0280 | 0.0259 | 0.0226 | 0.0197 |
| 2 | 1.612 | 0.60 | 0.0298 | 0.0224 | 0.0207 | 0.0211 | 0.0228 |
| 3 | 1.077 | 0.74 | 0.0123 | 0.0124 | 0.0135 | 0.0154 | 0.0192 |
| 4 | 0.852 | 0.90 | 0.0085 | 0.0114 | 0.0140 | 0.0164 | 0.0212 |
| 5 | 1.286 | 1.54 | 0.0083 | 0.0111 | 0.0140 | 0.0165 | 0.0190 |
| Sum |  |  | 0.0819 | 0.0853 | 0.0882 | 0.0920 | 0.1020 |

### The coupling and the temperature

| Gaussians' width (eV) | States per eV and atom at the Fermi level | λ in 24 atoms, at a fixed density of states |
| --- | --- | --- |
| 0.05 | 0.9080 | 0.082 |
| 0.1 | 0.8923 | 0.085 |
| 0.15 | 0.9124 | 0.088 |
| 0.2 | 0.9219 | 0.092 |
| 0.3 | 0.9150 | 0.102 |

The main supercell's patterns give 0.084, 0.080 and 0.100 at 0.15 eV, and their mean is λ = 0.088. Each group's standard deviation over the patterns, as a share of its mean, is 0.25, 0.18, 0.17, 0.25 and 0.09. Times its part of λ and over √3, these give 0.0037, 0.0022, 0.0013, 0.0020 and 0.0008, which in quadrature are the sampling error. The other errors are the average's largest change over the widths at which its mesh keeps half its density of states, and the density of states' error, given above:

| Sampling | Difference from the smaller cell, its sampling included | Gaussians' width in the average | In the density of states | In quadrature |
| --- | --- | --- | --- | --- |
| 0.005 | not tested | 0.014 | 0.004 | 0.015 |

At 47.99 K for each THz the groups' frequencies are 24, 29, 35, 43 and 74 K. Weighted by their parts of λ, their logarithmic mean is ω_log = 35 K and their root mean square is ω₂ = 42 K.

Allen and Dynes's formula is Tc = f₁ f₂ (ω_log/1.2) exp[−1.04 (1 + λ)/(λ − μ* (1 + 0.62 λ))], with f₁ = [1 + (λ/(2.46 (1 + 3.8 μ*)))^(3/2)]^(1/3) and f₂ = 1 + (ω₂/ω_log − 1) λ²/(λ² + (1.82 (1 + 6.3 μ*) ω₂/ω_log)²). It is zero where the denominator isn't positive. For μ* = 0.1 the denominator is −0.017, f₁ = 1.001 and f₂ = 1.000. In K, at λ and at the two ends of its bar:

| Coulomb repulsion μ*, a setting | At λ = 0.09 | At λ = 0.07 | At λ = 0.10 |
| --- | --- | --- | --- |
| 0 | under 0.01 | under 0.01 | under 0.01 |
| 0.1 | under 0.01 | under 0.01 | under 0.01 |
| 0.13 | under 0.01 | under 0.01 | under 0.01 |
| 0.16 | under 0.01 | under 0.01 | under 0.01 |

The electrons' heat capacity is γT, with γ = (π²k²/3) × 0.9080 per eV and atom × (1 + λ) = 2.329 mJ/K² for a mole of atoms.

The density's relative error, 0.049, moves both factors, and λ's other errors come to 0.015, so γ's bar is 2.140 × √(0.015² + [0.049 × (1 + 2λ)]²) = 0.127 mJ/K².

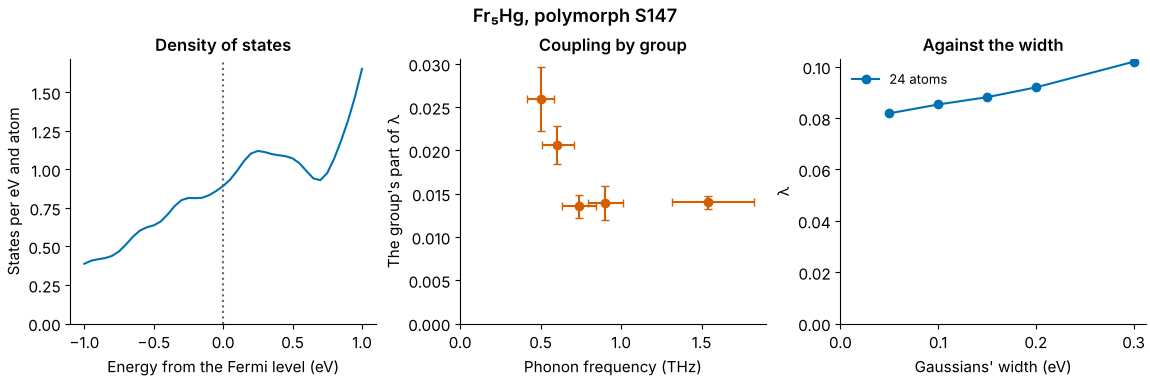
The density of states of both spins, with Gaussians of 0.1 eV (left). Each group of phonons' part of the coupling λ in the main supercell, with its range of frequencies and its sampling error (middle). The whole of λ against the width of the Gaussians that stand for the Fermi surface, at a fixed density of states (right).

### Limits

On this mesh pairs of different states have all the weight, so the states' own shifts add nothing to λ, which no bar covers.

The supercell is the primitive cell, so only the phonons at Γ are sampled, and no acoustic ones. No bar covers that, and it may be the largest error.

The Coulomb repulsion μ* wasn't calculated, so the temperature is given for several settings, and always with the same mean phonon.

Every mode takes its group's mean correction to the stiffness, though the coupling itself softens the modes that couple most. Using the mean therefore tends to underestimate λ, which no bar covers.

The theory is isotropic and harmonic. Spin polarisation, spin fluctuations and spin–orbit coupling are left out, and no bar covers those or the functional's error.

Relaxed in PET-MAD the atoms moved by up to 0.44 Å, so its curvatures were taken at DFT's positions.

Modes that are imaginary or under 0.25 THz in PET-MAD, which need not be so in DFT, are left out: 18 of the supercell's 69.

### Wall time and hardware

Phonons by finite displacements in PET-MAD, supercells of 24 atoms: 29 s of wall time on 16 virtual x86-64 CPUs (AMD EPYC), loading included
VASP, r²SCAN+rVV10, 24 atoms on 25 wave vectors: 2775 s of wall time on 60 virtual x86-64 CPUs
VASP, r²SCAN+rVV10, displaced supercell of 24 atoms on 8 wave vectors: a median of 496 s of wall time each over 30 runs, on 60 virtual x86-64 CPUs
